# The search for the structures of TaTi4NbVPS16Cl4

The nominal charges in TaTi4NbVPS16Cl4 are Ta +5, Ti +4, Nb +5, V +5, P +5, S -2 and Cl -1. A search relaxed 42115 starts, in cells of up to 56 atoms, and found 5101 distinct states, numbered from the lowest. These energies come from a learned interatomic potential, not from DFT, and are for static structures at zero pressure. They are in meV per atom above the lowest state. A structure is given by its space group, its conventional cell in Å and degrees, and one atom of each site, with its Wyckoff position and fractional coordinates. Wave vectors and meshes refer to the primitive cell that was calculated, which isn't always the one printed. An atom's neighbours are those within 1.2 times the distance of its nearest, with each distance scaled by the two atoms' covalent radii, and any within the sum of those radii.

## The course of the search

Of the states, 26 lie within 5 meV/atom of the lowest, 92 within 10, 621 within 25, 2030 within 50 and 3351 within 100. After the first search, 3 more lineages each began from starts of their own, and then all were merged. Before the merger the first search ended at +23.6 meV/atom, and the others at +11.2, +4.4 and +19.3. No start reached the lowest state directly: it came from changing or reordering another, so a lower state may well exist. Within 50 meV/atom of it, starts reached 2014 states, 1568 of them only once and 94 twice. By the Chao1 estimate about 12932 more in that range were missed.

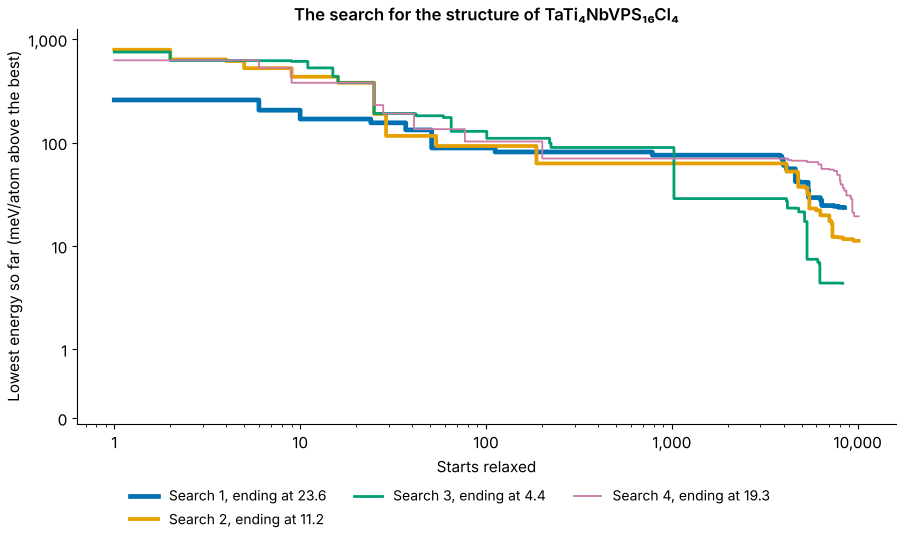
The lowest energy against the number of starts in 4 independent searches, which ended at 23.6, 11.2, 4.4 and 19.3 meV/atom above the lowest state. They were then merged, and 4,950 more starts, not shown, lowered it by 1.1 meV/atom. The energy axis is linear up to 1 meV/atom and logarithmic above.

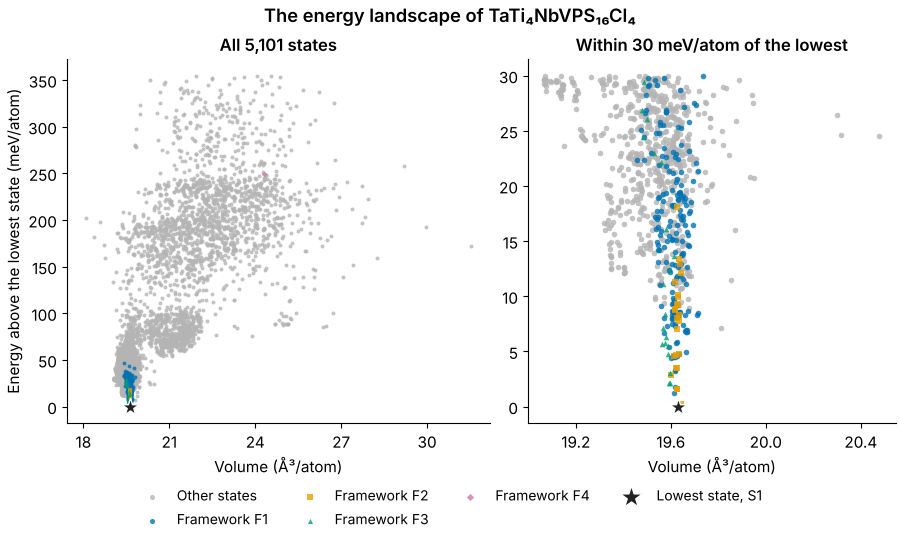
The energy and volume of the 5,101 states that the search relaxed fully, of which 906 lie within 30 meV/atom of the lowest. The lowest, S1, has space group Cm and 19.63 Å³/atom. Only the lower starts were followed to the end, so high states are under-counted. A framework's colour marks any state that loosely matches its geometry, in a cell of any size.

## The low-lying structures

S1, with 56 atoms in the cell that was calculated:
Cm; a 17.739, b 13.560, c 10.190, α 90.0, β 116.2, γ 90.0
Ta 2a 0.949 0.500 0.625
Ta 2a 0.446 0.500 0.629
Ti 4b 0.947 0.249 0.628
Ti 4b 0.045 0.375 0.368
Ti 4b 0.153 0.389 0.887
Ti 4b 0.655 0.611 0.890
Nb 4b 0.043 0.114 0.369
V 2a 0.832 0.500 0.106
V 2a 0.327 0.500 0.105
P 4b 0.871 0.248 0.127
S 4b 0.883 0.375 0.727
S 4b 0.105 0.248 0.266
S 4b 0.050 0.373 0.628
S 4b 0.944 0.251 0.365
S 4b 0.835 0.374 0.504
S 4b 0.156 0.248 0.488
S 2a 0.054 0.500 0.901
S 4b 0.933 0.373 0.094
S 4b 0.883 0.126 0.731
S 2a 0.103 0.500 0.264
S 4b 0.050 0.123 0.630
S 2a 0.940 0.500 0.364
S 4b 0.333 0.626 0.508
S 2a 0.155 0.500 0.488
S 2a 0.238 0.500 0.838
S 4b 0.932 0.121 0.095
S 2a 0.556 0.500 0.904
S 2a 0.616 0.500 0.270
S 2a 0.432 0.500 0.366
S 2a 0.665 0.500 0.492
S 2a 0.739 0.500 0.839
Cl 4b 0.061 0.249 0.906
Cl 4b 0.739 0.379 0.145
Cl 4b 0.225 0.250 0.833
Cl 4b 0.234 0.620 0.143
Ta has 8 S at 2.48–2.61 Å; Ti has 6 or 8 S/Cl at 2.33–2.66 Å; Nb has 8 S at 2.49–2.61 Å; V has 6 S/Cl at 2.47–2.53 Å; P has 3 S at 2.11–2.19 Å; S–S contacts of 2.03–2.05 Å; Ti–Ti contacts of 3.00–3.01 Å; Nb–Nb contacts of 3.09 Å.
Volume 19.63 Å³/atom. Energy 0.0 meV/atom.
By those neighbours, no two Ta share an anion; the Ti polyhedra share corners, edges and faces with one another and form chains; the Nb polyhedra share faces with one another and form isolated groups; no two V share an anion; no two P share an anion. All the bonds between cations and anions together form sheets.

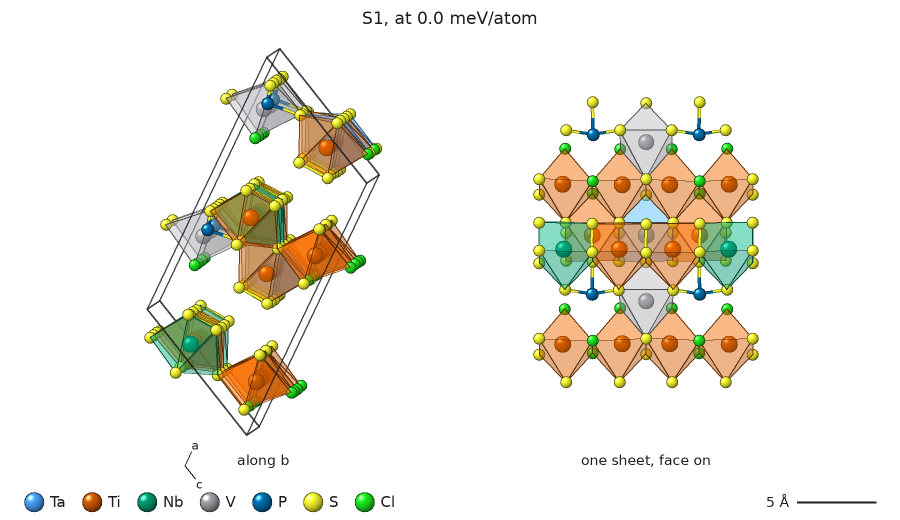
S1, at 0.0 meV/atom, seen along b (left) and as one sheet, face on (right), with its conventional cell outlined. Polyhedra are drawn round Ta, Ti, Nb and V.

S2, with 56 atoms in the cell that was calculated:
P1; a 9.498, b 10.741, c 12.192, α 108.2, β 97.8, γ 106.2
Ta 0.725 0.012 0.637
Ta 0.230 0.508 0.135
Ti 0.980 0.259 0.886
Ti 0.595 0.029 0.915
Ti 0.643 0.378 0.745
Ti 0.374 0.806 0.693
Ti 0.479 0.758 0.386
Ti 0.392 0.128 0.494
Ti 0.094 0.526 0.416
Ti 0.872 0.305 0.195
Nb 0.906 0.637 0.005
Nb 0.134 0.866 0.234
V 0.773 0.342 0.448
V 0.278 0.841 0.945
P 0.969 0.598 0.724
P 0.466 0.095 0.222
S 0.973 0.027 0.754
S 0.402 0.360 0.624
S 0.701 0.188 0.815
S 0.674 0.203 0.567
S 0.993 0.170 0.674
S 0.382 0.217 0.705
S 0.636 0.858 0.758
S 0.997 0.780 0.874
S 0.725 0.778 0.504
S 0.655 0.611 0.875
S 0.447 0.934 0.561
S 0.917 0.454 0.818
S 0.740 0.921 0.424
S 0.632 0.471 0.957
S 0.345 0.997 0.834
S 0.744 0.529 0.622
S 0.477 0.526 0.255
S 0.885 0.861 0.132
S 0.199 0.683 0.312
S 0.185 0.698 0.063
S 0.494 0.669 0.175
S 0.870 0.719 0.211
S 0.135 0.357 0.259
S 0.491 0.275 0.369
S 0.225 0.274 0.004
S 0.152 0.108 0.372
S 0.951 0.435 0.064
S 0.418 0.955 0.320
S 0.244 0.416 0.923
S 0.128 0.967 0.453
S 0.844 0.497 0.335
S 0.240 0.022 0.117
Cl 0.878 0.107 0.013
Cl 0.802 0.147 0.291
Cl 0.614 0.245 0.077
Cl 0.043 0.386 0.531
Cl 0.377 0.606 0.512
Cl 0.306 0.646 0.788
Cl 0.113 0.744 0.576
Cl 0.546 0.887 0.029
Ta has 8 S at 2.48–2.60 Å; Ti has 6 or 8 S/Cl at 2.33–2.66 Å; Nb has 8 S at 2.49–2.61 Å; V has 6 S/Cl at 2.46–2.53 Å; P has 3 S at 2.11–2.19 Å; S–S contacts of 2.03–2.05 Å; Ti–Ti contacts of 3.00–3.01 Å; Nb–Nb contacts of 3.10 Å.
Volume 19.64 Å³/atom. Energy +0.2 meV/atom.
By those neighbours, no two Ta share an anion; the Ti polyhedra share corners, edges and faces with one another and form chains; the Nb polyhedra share faces with one another and form isolated groups; no two V share an anion; no two P share an anion. All the bonds between cations and anions together form sheets.

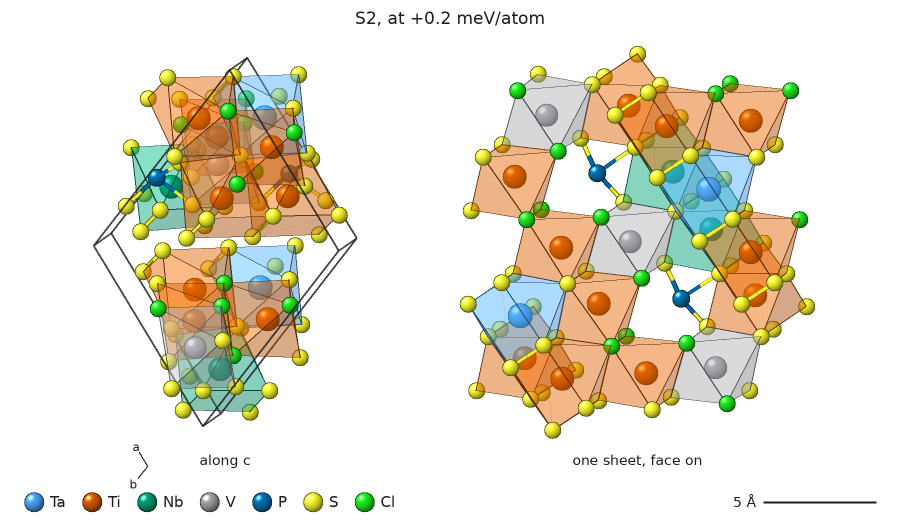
S2, at +0.2 meV/atom, seen along c (left) and as one sheet, face on (right), with its conventional cell outlined. Polyhedra are drawn round Ta, Ti, Nb and V.

S3, with 56 atoms in the cell that was calculated:
P1; a 10.195, b 11.162, c 11.162, α 74.7, β 69.4, γ 69.4
Ta 0.375 0.449 0.455
Ta 0.631 0.930 0.163
Ti 0.371 0.190 0.709
Ti 0.631 0.417 0.677
Ti 0.113 0.541 0.769
Ti 0.110 0.266 0.050
Ti 0.372 0.704 0.196
Ti 0.110 0.045 0.271
Ti 0.631 0.669 0.426
Ti 0.113 0.764 0.547
Nb 0.631 0.160 0.933
Nb 0.371 0.947 0.952
V 0.893 0.332 0.338
V 0.894 0.828 0.833
P 0.873 0.119 0.628
P 0.873 0.624 0.125
S 0.272 0.259 0.516
S 0.733 0.356 0.863
S 0.372 0.422 0.682
S 0.635 0.193 0.699
S 0.496 0.209 0.469
S 0.511 0.406 0.915
S 0.098 0.554 0.560
S 0.905 0.306 0.566
S 0.270 0.006 0.760
S 0.734 0.604 0.610
S 0.371 0.176 0.932
S 0.635 0.441 0.445
S 0.492 0.956 0.711
S 0.510 0.654 0.661
S 0.162 0.737 0.743
S 0.905 0.054 0.816
S 0.270 0.754 0.012
S 0.733 0.856 0.358
S 0.371 0.928 0.181
S 0.635 0.696 0.199
S 0.493 0.706 0.962
S 0.511 0.909 0.409
S 0.094 0.057 0.062
S 0.904 0.812 0.059
S 0.273 0.511 0.264
S 0.731 0.115 0.121
S 0.372 0.677 0.428
S 0.635 0.933 0.939
S 0.496 0.464 0.215
S 0.508 0.165 0.170
S 0.161 0.240 0.245
S 0.905 0.560 0.311
Cl 0.093 0.309 0.819
Cl 0.855 0.118 0.365
Cl 0.166 0.476 0.981
Cl 0.857 0.855 0.619
Cl 0.094 0.814 0.314
Cl 0.857 0.614 0.860
Cl 0.167 0.975 0.481
Cl 0.855 0.360 0.124
Ta has 8 S at 2.47–2.60 Å; Ti has 6 or 8 S/Cl at 2.33–2.66 Å; Nb has 8 S at 2.50–2.62 Å; V has 6 S/Cl at 2.47–2.53 Å; P has 3 S at 2.11–2.19 Å; S–S contacts of 2.03–2.05 Å; Ti–Ti contacts of 2.99–3.02 Å.
Volume 19.61 Å³/atom. Energy +1.2 meV/atom.
By those neighbours, no two Ta share an anion; the Ti polyhedra share corners, edges and faces with one another and form chains; the Nb polyhedra share edges with one another and form isolated groups; no two V share an anion; no two P share an anion. All the bonds between cations and anions together form sheets.

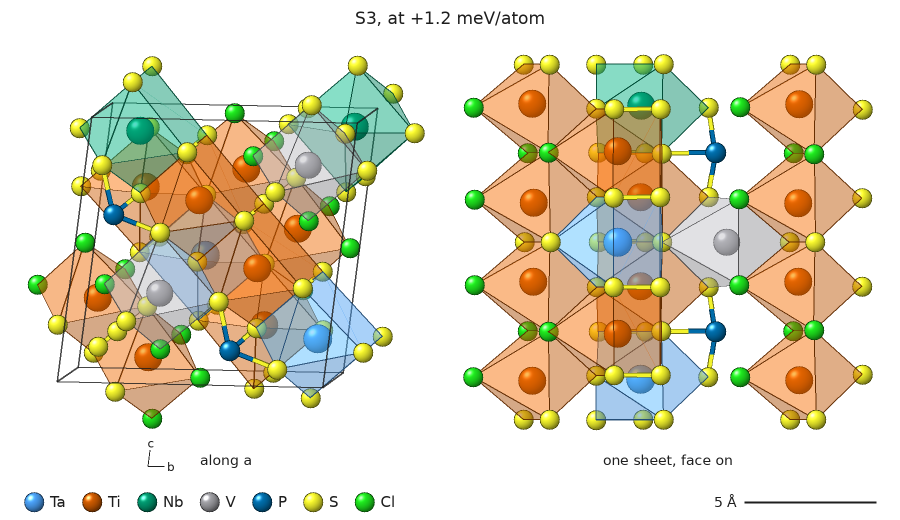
S3, at +1.2 meV/atom, seen along a (left) and as one sheet, face on (right), with its conventional cell outlined. Polyhedra are drawn round Ta, Ti, Nb and V.

S4, with 56 atoms in the cell that was calculated:
P1; a 9.502, b 10.742, c 12.184, α 108.2, β 97.8, γ 106.3
Ta 0.405 0.137 0.506
Ta 0.225 0.513 0.137
Ti 0.973 0.252 0.880
Ti 0.891 0.625 0.993
Ti 0.594 0.027 0.917
Ti 0.372 0.806 0.696
Ti 0.486 0.765 0.393
Ti 0.096 0.529 0.415
Ti 0.142 0.876 0.245
Ti 0.874 0.306 0.192
Nb 0.729 0.008 0.636
Nb 0.636 0.369 0.737
V 0.777 0.342 0.446
V 0.272 0.842 0.949
P 0.966 0.596 0.722
P 0.469 0.099 0.225
S 0.980 0.025 0.753
S 0.386 0.361 0.632
S 0.698 0.185 0.814
S 0.683 0.199 0.563
S 0.997 0.167 0.674
S 0.371 0.219 0.712
S 0.634 0.856 0.760
S 0.991 0.775 0.869
S 0.729 0.774 0.503
S 0.650 0.610 0.874
S 0.449 0.936 0.565
S 0.920 0.455 0.819
S 0.747 0.916 0.423
S 0.626 0.468 0.955
S 0.344 0.997 0.836
S 0.739 0.524 0.618
S 0.472 0.529 0.256
S 0.902 0.858 0.125
S 0.202 0.687 0.315
S 0.174 0.703 0.068
S 0.492 0.673 0.177
S 0.882 0.715 0.205
S 0.136 0.358 0.259
S 0.496 0.280 0.376
S 0.222 0.278 0.005
S 0.156 0.111 0.375
S 0.948 0.433 0.060
S 0.418 0.956 0.320
S 0.237 0.420 0.924
S 0.133 0.970 0.458
S 0.846 0.497 0.334
S 0.244 0.028 0.122
Cl 0.876 0.104 0.011
Cl 0.806 0.147 0.289
Cl 0.613 0.244 0.077
Cl 0.046 0.388 0.529
Cl 0.380 0.609 0.515
Cl 0.301 0.647 0.791
Cl 0.113 0.745 0.577
Cl 0.542 0.887 0.032
Ta has 8 S at 2.47–2.60 Å; Ti has 6 or 8 S/Cl at 2.33–2.67 Å; Nb has 8 S at 2.50–2.62 Å; V has 6 S/Cl at 2.46–2.53 Å; P has 3 S at 2.11–2.19 Å; S–S contacts of 2.03–2.05 Å; Ti–Ti contacts of 2.99–3.01 Å.
Volume 19.62 Å³/atom. Energy +1.6 meV/atom.
By those neighbours, no two Ta share an anion; the Ti polyhedra share corners, edges and faces with one another and form chains; the Nb polyhedra share edges with one another and form isolated groups; no two V share an anion; no two P share an anion. All the bonds between cations and anions together form sheets.

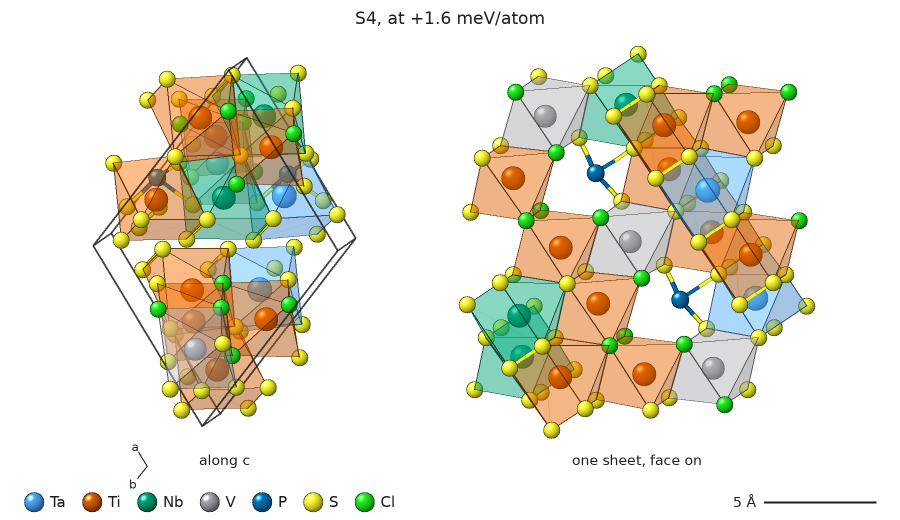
S4, at +1.6 meV/atom, seen along c (left) and as one sheet, face on (right), with its conventional cell outlined. Polyhedra are drawn round Ta, Ti, Nb and V.

S5, with 56 atoms in the cell that was calculated:
P1; a 9.504, b 10.741, c 12.185, α 108.2, β 97.8, γ 106.3
Ta 0.634 0.366 0.734
Ta 0.225 0.512 0.137
Ti 0.972 0.252 0.879
Ti 0.893 0.627 0.995
Ti 0.593 0.026 0.916
Ti 0.372 0.806 0.695
Ti 0.486 0.764 0.392
Ti 0.096 0.529 0.415
Ti 0.145 0.879 0.247
Ti 0.874 0.306 0.192
Nb 0.729 0.007 0.635
Nb 0.403 0.135 0.503
V 0.776 0.341 0.445
V 0.272 0.842 0.948
P 0.965 0.595 0.722
P 0.469 0.098 0.224
S 0.980 0.025 0.753
S 0.386 0.361 0.632
S 0.697 0.184 0.812
S 0.684 0.200 0.564
S 0.996 0.167 0.673
S 0.370 0.218 0.711
S 0.634 0.855 0.759
S 0.991 0.775 0.869
S 0.729 0.773 0.502
S 0.653 0.608 0.872
S 0.448 0.935 0.563
S 0.916 0.454 0.818
S 0.747 0.915 0.422
S 0.628 0.466 0.953
S 0.343 0.996 0.835
S 0.738 0.522 0.617
S 0.472 0.527 0.255
S 0.903 0.859 0.125
S 0.203 0.687 0.315
S 0.173 0.702 0.066
S 0.492 0.671 0.176
S 0.883 0.716 0.206
S 0.136 0.357 0.258
S 0.495 0.280 0.374
S 0.221 0.277 0.004
S 0.152 0.110 0.375
S 0.948 0.433 0.060
S 0.419 0.954 0.318
S 0.237 0.419 0.923
S 0.130 0.971 0.457
S 0.845 0.496 0.333
S 0.244 0.028 0.122
Cl 0.875 0.104 0.010
Cl 0.805 0.146 0.288
Cl 0.613 0.244 0.076
Cl 0.045 0.387 0.529
Cl 0.379 0.608 0.515
Cl 0.300 0.646 0.791
Cl 0.113 0.744 0.576
Cl 0.542 0.886 0.031
Ta has 8 S at 2.47–2.60 Å; Ti has 6 or 8 S/Cl at 2.33–2.67 Å; Nb has 8 S at 2.50–2.62 Å; V has 6 S/Cl at 2.46–2.53 Å; P has 3 S at 2.11–2.19 Å; S–S contacts of 2.03–2.05 Å; Ti–Ti contacts of 2.99–3.01 Å.
Volume 19.63 Å³/atom. Energy +1.6 meV/atom.
By those neighbours, no two Ta share an anion; the Ti polyhedra share corners, edges and faces with one another and form chains; the Nb polyhedra share edges with one another and form isolated groups; no two V share an anion; no two P share an anion. All the bonds between cations and anions together form sheets.

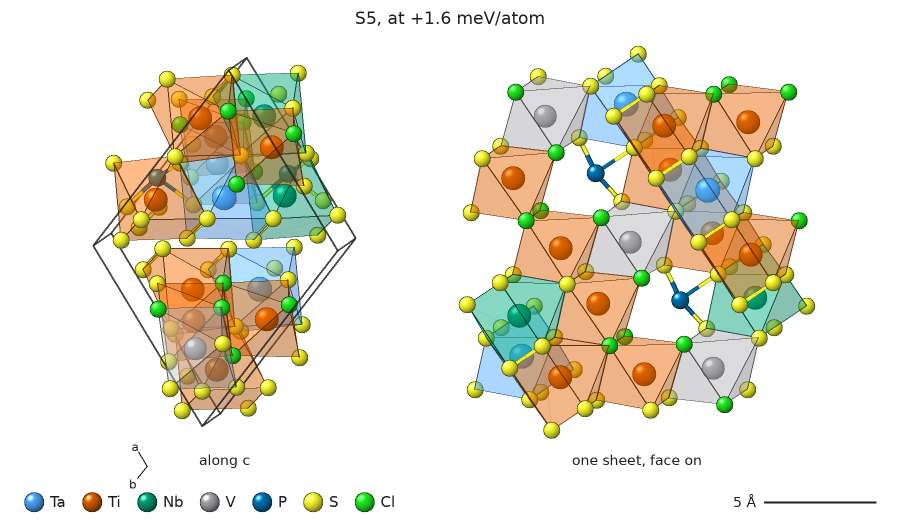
S5, at +1.6 meV/atom, seen along c (left) and as one sheet, face on (right), with its conventional cell outlined. Polyhedra are drawn round Ta, Ti, Nb and V.

S6, with 56 atoms in the cell that was calculated:
P1; a 10.187, b 11.163, c 11.166, α 74.7, β 69.4, γ 69.4
Ta 0.630 0.929 0.163
Ta 0.371 0.947 0.952
Ti 0.372 0.202 0.697
Ti 0.633 0.419 0.677
Ti 0.114 0.542 0.769
Ti 0.110 0.266 0.049
Ti 0.372 0.693 0.208
Ti 0.110 0.044 0.271
Ti 0.633 0.669 0.427
Ti 0.114 0.764 0.548
Nb 0.374 0.449 0.455
Nb 0.631 0.160 0.932
V 0.894 0.332 0.337
V 0.894 0.828 0.833
P 0.874 0.121 0.627
P 0.873 0.622 0.126
S 0.274 0.257 0.511
S 0.734 0.355 0.863
S 0.373 0.424 0.685
S 0.635 0.196 0.697
S 0.496 0.209 0.464
S 0.512 0.406 0.915
S 0.096 0.555 0.560
S 0.907 0.306 0.565
S 0.268 0.012 0.763
S 0.736 0.604 0.610
S 0.370 0.174 0.930
S 0.636 0.441 0.446
S 0.492 0.962 0.713
S 0.512 0.656 0.662
S 0.162 0.738 0.744
S 0.904 0.055 0.816
S 0.269 0.758 0.018
S 0.734 0.857 0.357
S 0.371 0.926 0.179
S 0.635 0.694 0.202
S 0.492 0.708 0.967
S 0.511 0.909 0.409
S 0.096 0.056 0.061
S 0.903 0.812 0.059
S 0.274 0.506 0.262
S 0.729 0.115 0.120
S 0.373 0.679 0.430
S 0.634 0.933 0.939
S 0.496 0.459 0.214
S 0.507 0.164 0.169
S 0.161 0.239 0.244
S 0.907 0.560 0.312
Cl 0.094 0.312 0.816
Cl 0.856 0.118 0.364
Cl 0.167 0.475 0.981
Cl 0.857 0.856 0.619
Cl 0.094 0.811 0.317
Cl 0.858 0.615 0.861
Cl 0.167 0.976 0.480
Cl 0.856 0.359 0.124
Ta has 8 S at 2.48–2.61 Å; Ti has 6 or 8 S/Cl at 2.33–2.66 Å; Nb has 8 S at 2.50–2.62 Å; V has 6 S/Cl at 2.46–2.53 Å; P has 3 S at 2.11–2.19 Å; S–S contacts of 2.03–2.05 Å; Ti–Ti contacts of 3.00–3.01 Å.
Volume 19.62 Å³/atom. Energy +1.8 meV/atom.
By those neighbours, the Ta polyhedra share edges with one another and form isolated groups; the Ti polyhedra share corners, edges and faces with one another and form chains; no two Nb share an anion; no two V share an anion; no two P share an anion. All the bonds between cations and anions together form sheets.

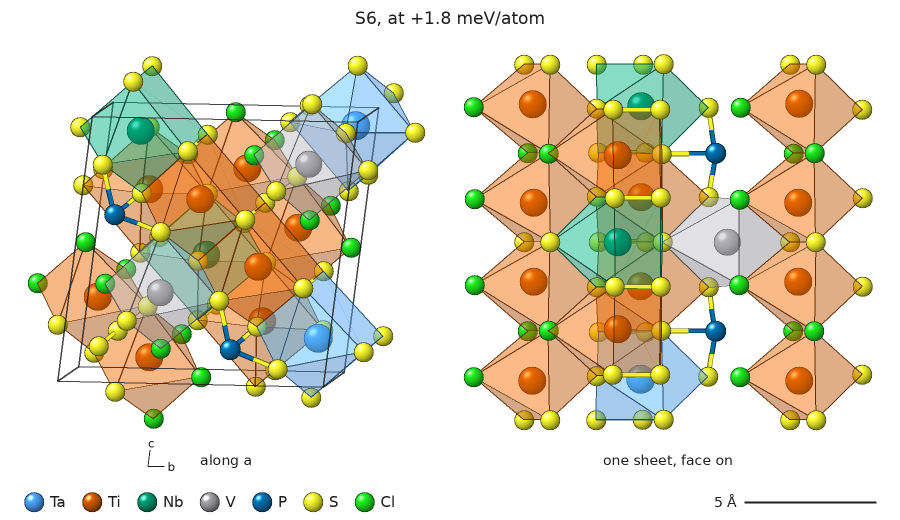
S6, at +1.8 meV/atom, seen along a (left) and as one sheet, face on (right), with its conventional cell outlined. Polyhedra are drawn round Ta, Ti, Nb and V.

S7, with 56 atoms in the cell that was calculated:
P1; a 10.098, b 11.132, c 11.144, α 75.4, β 70.1, γ 70.6
Ta 0.374 0.868 0.863
Ta 0.371 0.362 0.358
Ti 0.375 0.117 0.607
Ti 0.116 0.897 0.671
Ti 0.632 0.018 0.258
Ti 0.370 0.617 0.111
Ti 0.630 0.264 0.007
Ti 0.112 0.395 0.177
Ti 0.902 0.224 0.216
Ti 0.111 0.679 0.896
Nb 0.638 0.752 0.524
Nb 0.631 0.526 0.750
V 0.898 0.720 0.722
V 0.116 0.165 0.397
P 0.865 0.997 0.432
P 0.869 0.448 0.936
S 0.271 0.109 0.847
S 0.743 0.780 0.276
S 0.377 0.886 0.634
S 0.638 0.993 0.483
S 0.495 0.048 0.787
S 0.521 0.834 0.336
S 0.100 0.896 0.889
S 0.269 0.354 0.599
S 0.727 0.516 0.513
S 0.372 0.136 0.381
S 0.637 0.748 0.747
S 0.493 0.296 0.537
S 0.506 0.583 0.576
S 0.164 0.676 0.676
S 0.910 0.000 0.230
S 0.846 0.192 0.444
S 0.269 0.604 0.350
S 0.731 0.279 0.770
S 0.371 0.388 0.130
S 0.632 0.487 0.984
S 0.492 0.544 0.287
S 0.509 0.339 0.829
S 0.094 0.390 0.391
S 0.904 0.245 0.981
S 0.269 0.856 0.104
S 0.736 0.029 0.022
S 0.371 0.641 0.882
S 0.634 0.245 0.235
S 0.493 0.795 0.043
S 0.512 0.086 0.083
S 0.160 0.177 0.168
S 0.905 0.491 0.733
Cl 0.911 0.715 0.498
Cl 0.097 0.137 0.632
Cl 0.859 0.953 0.708
Cl 0.173 0.929 0.434
Cl 0.095 0.639 0.137
Cl 0.854 0.453 0.208
Cl 0.164 0.442 0.936
Cl 0.855 0.719 0.953
Ta has 8 S at 2.47–2.62 Å; Ti has 6 or 8 S/Cl at 2.31–2.66 Å; Nb has 8 S/Cl at 2.48–2.61 Å; V has 6 S/Cl at 2.41–2.51 Å; P has 3 S at 2.11–2.18 Å; S–S contacts of 2.03–2.05 Å; Ti–Ti contacts of 3.02 Å; Nb–Nb contacts of 3.08 Å.
Volume 19.59 Å³/atom. Energy +2.2 meV/atom.
By those neighbours, no two Ta share an anion; the Ti polyhedra share corners, edges and faces with one another and form sheets; the Nb polyhedra share faces with one another and form isolated groups; no two V share an anion; no two P share an anion. All the bonds between cations and anions together form sheets.

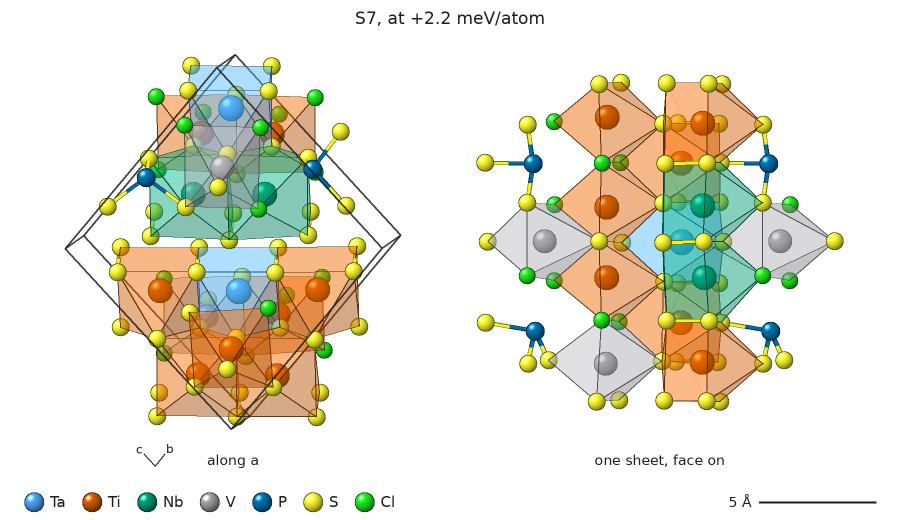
S7, at +2.2 meV/atom, seen along a (left) and as one sheet, face on (right), with its conventional cell outlined. Polyhedra are drawn round Ta, Ti, Nb and V.

S8, with 56 atoms in the cell that was calculated:
P1; a 10.094, b 11.135, c 11.142, α 75.4, β 70.7, γ 70.1
Ta 0.624 0.143 0.137
Ta 0.632 0.637 0.632
Ti 0.626 0.393 0.882
Ti 0.361 0.489 0.239
Ti 0.882 0.331 0.104
Ti 0.631 0.887 0.384
Ti 0.891 0.820 0.602
Ti 0.370 0.241 0.488
Ti 0.097 0.781 0.770
Ti 0.887 0.105 0.323
Nb 0.369 0.751 0.968
Nb 0.372 0.980 0.744
V 0.104 0.281 0.285
V 0.887 0.602 0.833
P 0.135 0.569 0.002
P 0.131 0.063 0.555
S 0.726 0.153 0.896
S 0.257 0.728 0.214
S 0.622 0.371 0.112
S 0.362 0.517 0.007
S 0.503 0.216 0.957
S 0.479 0.668 0.161
S 0.900 0.112 0.106
S 0.734 0.396 0.645
S 0.269 0.479 0.473
S 0.630 0.620 0.859
S 0.363 0.263 0.259
S 0.510 0.458 0.701
S 0.492 0.416 0.409
S 0.836 0.325 0.325
S 0.093 0.773 0.993
S 0.155 0.552 0.808
S 0.736 0.648 0.392
S 0.271 0.228 0.724
S 0.631 0.865 0.612
S 0.369 0.019 0.510
S 0.512 0.709 0.450
S 0.493 0.166 0.666
S 0.908 0.606 0.608
S 0.098 0.013 0.759
S 0.727 0.901 0.145
S 0.270 0.987 0.980
S 0.628 0.116 0.364
S 0.367 0.757 0.744
S 0.504 0.963 0.209
S 0.492 0.924 0.921
S 0.840 0.831 0.821
S 0.096 0.264 0.516
Cl 0.087 0.507 0.280
Cl 0.904 0.368 0.864
Cl 0.138 0.296 0.052
Cl 0.828 0.568 0.069
Cl 0.906 0.863 0.360
Cl 0.150 0.788 0.542
Cl 0.836 0.062 0.560
Cl 0.143 0.050 0.285
Ta has 8 S at 2.48–2.62 Å; Ti has 6 or 8 S/Cl at 2.32–2.66 Å; Nb has 8 S at 2.48–2.64 Å; V has 6 S/Cl at 2.41–2.51 Å; P has 3 S at 2.09–2.18 Å; S–S contacts of 2.03–2.05 Å; Ti–Ti contacts of 3.03 Å; Nb–Nb contacts of 3.08 Å.
Volume 19.59 Å³/atom. Energy +2.2 meV/atom.
By those neighbours, no two Ta share an anion; the Ti polyhedra share corners, edges and faces with one another and form isolated groups; the Nb polyhedra share faces with one another and form isolated groups; no two V share an anion; no two P share an anion. All the bonds between cations and anions together form sheets.

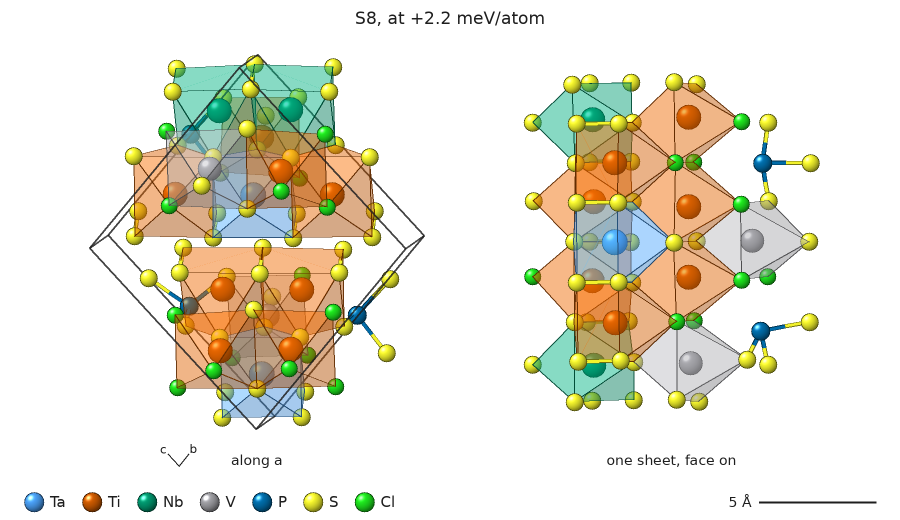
S8, at +2.2 meV/atom, seen along a (left) and as one sheet, face on (right), with its conventional cell outlined. Polyhedra are drawn round Ta, Ti, Nb and V.

S9, with 56 atoms in the cell that was calculated:
P1; a 9.492, b 10.735, c 12.182, α 108.2, β 97.8, γ 106.2
Ta 0.636 0.365 0.735
Ta 0.150 0.883 0.250
Ti 0.985 0.263 0.891
Ti 0.895 0.630 0.997
Ti 0.595 0.028 0.913
Ti 0.729 0.008 0.635
Ti 0.375 0.807 0.693
Ti 0.478 0.751 0.381
Ti 0.093 0.529 0.416
Ti 0.874 0.309 0.193
Nb 0.397 0.127 0.496
Nb 0.227 0.511 0.136
V 0.774 0.343 0.446
V 0.271 0.843 0.948
P 0.965 0.599 0.723
P 0.469 0.103 0.222
S 0.972 0.028 0.756
S 0.389 0.358 0.629
S 0.701 0.183 0.810
S 0.683 0.201 0.564
S 0.991 0.171 0.677
S 0.373 0.214 0.708
S 0.633 0.855 0.760
S 0.990 0.778 0.871
S 0.722 0.775 0.507
S 0.652 0.606 0.872
S 0.453 0.933 0.560
S 0.918 0.457 0.820
S 0.741 0.914 0.423
S 0.630 0.465 0.954
S 0.345 0.997 0.834
S 0.737 0.523 0.619
S 0.478 0.524 0.251
S 0.900 0.861 0.127
S 0.203 0.691 0.317
S 0.173 0.703 0.066
S 0.497 0.667 0.172
S 0.883 0.718 0.208
S 0.135 0.358 0.260
S 0.492 0.279 0.373
S 0.228 0.277 0.003
S 0.146 0.113 0.379
S 0.946 0.435 0.061
S 0.426 0.954 0.314
S 0.245 0.419 0.923
S 0.124 0.971 0.460
S 0.843 0.498 0.334
S 0.241 0.029 0.124
Cl 0.879 0.108 0.014
Cl 0.802 0.148 0.289
Cl 0.613 0.245 0.075
Cl 0.042 0.389 0.531
Cl 0.376 0.604 0.512
Cl 0.300 0.648 0.790
Cl 0.113 0.746 0.576
Cl 0.542 0.889 0.031
Ta has 8 S at 2.45–2.60 Å; Ti has 6 or 8 S/Cl at 2.33–2.69 Å; Nb has 8 S at 2.50–2.61 Å; V has 6 S/Cl at 2.46–2.55 Å; P has 3 S at 2.11–2.21 Å; S–S contacts of 2.03–2.05 Å; Ti–Ti contacts of 2.99–3.00 Å.
Volume 19.60 Å³/atom. Energy +2.9 meV/atom.
By those neighbours, no two Ta share an anion; the Ti polyhedra share corners, edges and faces with one another and form chains; no two Nb share an anion; no two V share an anion; no two P share an anion. All the bonds between cations and anions together form sheets.

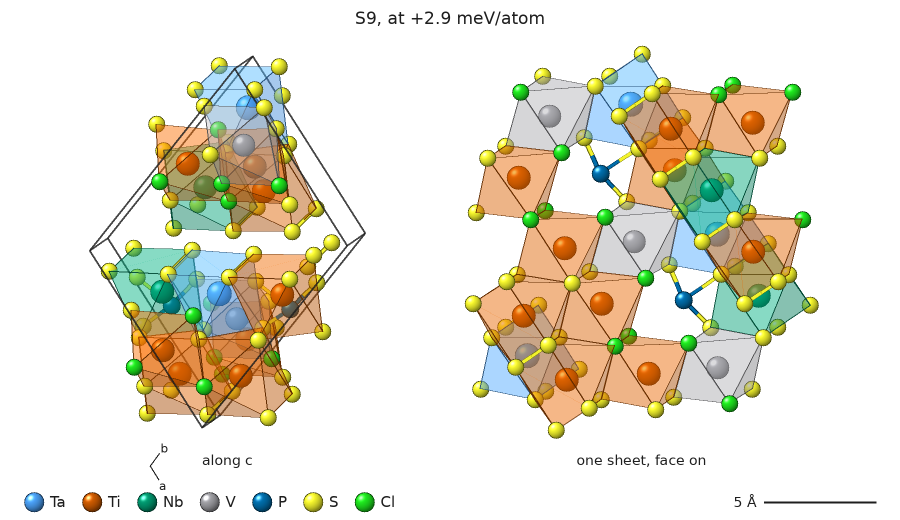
S9, at +2.9 meV/atom, seen along c (left) and as one sheet, face on (right), with its conventional cell outlined. Polyhedra are drawn round Ta, Ti, Nb and V.

S10, with 56 atoms in the cell that was calculated:
P1; a 10.081, b 11.141, c 11.148, α 75.4, β 70.2, γ 70.6
Ta 0.376 0.862 0.858
Ta 0.369 0.367 0.363
Ti 0.375 0.117 0.608
Ti 0.638 0.760 0.512
Ti 0.117 0.896 0.671
Ti 0.107 0.175 0.393
Ti 0.370 0.616 0.113
Ti 0.106 0.400 0.175
Ti 0.630 0.511 0.760
Ti 0.113 0.677 0.895
Nb 0.632 0.031 0.250
Nb 0.628 0.256 0.020
V 0.896 0.715 0.719
V 0.896 0.232 0.213
P 0.866 0.994 0.432
P 0.871 0.441 0.938
S 0.275 0.103 0.848
S 0.742 0.784 0.273
S 0.377 0.888 0.629
S 0.639 0.992 0.484
S 0.498 0.042 0.785
S 0.520 0.838 0.333
S 0.099 0.894 0.889
S 0.267 0.354 0.604
S 0.731 0.526 0.522
S 0.371 0.140 0.381
S 0.637 0.740 0.738
S 0.491 0.297 0.541
S 0.508 0.590 0.585
S 0.164 0.676 0.675
S 0.906 0.006 0.229
S 0.846 0.191 0.446
S 0.265 0.607 0.352
S 0.729 0.275 0.773
S 0.368 0.388 0.136
S 0.632 0.489 0.982
S 0.489 0.548 0.291
S 0.507 0.334 0.835
S 0.092 0.391 0.393
S 0.903 0.239 0.985
S 0.273 0.855 0.099
S 0.730 0.019 0.014
S 0.372 0.635 0.885
S 0.633 0.254 0.242
S 0.497 0.791 0.037
S 0.508 0.078 0.077
S 0.161 0.181 0.170
S 0.904 0.484 0.737
Cl 0.913 0.716 0.494
Cl 0.096 0.137 0.633
Cl 0.861 0.948 0.706
Cl 0.171 0.937 0.431
Cl 0.094 0.640 0.137
Cl 0.850 0.460 0.214
Cl 0.165 0.440 0.936
Cl 0.857 0.713 0.950
Ta has 8 S at 2.48–2.62 Å; Ti has 6 or 8 S/Cl at 2.33–2.67 Å; Nb has 8 S at 2.48–2.62 Å; V has 6 S/Cl at 2.43–2.51 Å; P has 3 S at 2.10–2.19 Å; S–S contacts of 2.03–2.05 Å; Ti–Ti contacts of 3.02 Å; Nb–Nb contacts of 3.10 Å.
Volume 19.60 Å³/atom. Energy +3.1 meV/atom.
By those neighbours, no two Ta share an anion; the Ti polyhedra share corners, edges and faces with one another and form chains; the Nb polyhedra share faces with one another and form isolated groups; no two V share an anion; no two P share an anion. All the bonds between cations and anions together form sheets.

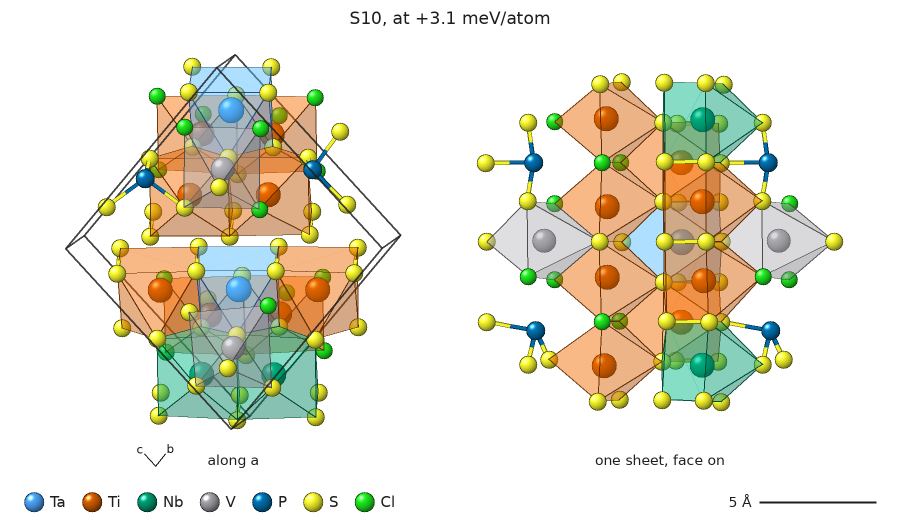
S10, at +3.1 meV/atom, seen along a (left) and as one sheet, face on (right), with its conventional cell outlined. Polyhedra are drawn round Ta, Ti, Nb and V.

S11, with 56 atoms in the cell that was calculated:
P1; a 10.188, b 11.156, c 11.163, α 74.8, β 69.4, γ 69.5
Ta 0.372 0.947 0.954
Ta 0.631 0.666 0.428
Ti 0.371 0.202 0.696
Ti 0.633 0.418 0.677
Ti 0.113 0.543 0.769
Ti 0.110 0.266 0.049
Ti 0.372 0.692 0.208
Ti 0.631 0.926 0.167
Ti 0.112 0.042 0.270
Ti 0.110 0.765 0.550
Nb 0.373 0.448 0.455
Nb 0.631 0.167 0.925
V 0.895 0.330 0.337
V 0.894 0.830 0.835
P 0.875 0.121 0.625
P 0.874 0.623 0.125
S 0.271 0.256 0.511
S 0.733 0.359 0.864
S 0.372 0.424 0.684
S 0.635 0.195 0.694
S 0.494 0.207 0.462
S 0.511 0.409 0.915
S 0.096 0.556 0.561
S 0.907 0.307 0.564
S 0.270 0.011 0.764
S 0.735 0.606 0.614
S 0.371 0.176 0.928
S 0.636 0.438 0.444
S 0.493 0.962 0.714
S 0.510 0.656 0.665
S 0.162 0.739 0.745
S 0.904 0.058 0.813
S 0.270 0.758 0.017
S 0.734 0.856 0.358
S 0.371 0.925 0.180
S 0.635 0.695 0.199
S 0.494 0.708 0.967
S 0.511 0.907 0.411
S 0.097 0.055 0.060
S 0.906 0.809 0.061
S 0.274 0.505 0.261
S 0.731 0.109 0.115
S 0.372 0.678 0.431
S 0.635 0.935 0.943
S 0.496 0.458 0.213
S 0.509 0.159 0.164
S 0.162 0.238 0.243
S 0.904 0.559 0.314
Cl 0.092 0.312 0.816
Cl 0.857 0.116 0.362
Cl 0.167 0.475 0.982
Cl 0.855 0.857 0.622
Cl 0.094 0.809 0.319
Cl 0.857 0.616 0.862
Cl 0.167 0.976 0.481
Cl 0.856 0.358 0.123
Ta has 8 S at 2.47–2.61 Å; Ti has 6 or 8 S/Cl at 2.33–2.66 Å; Nb has 8 S at 2.50–2.61 Å; V has 6 S/Cl at 2.47–2.53 Å; P has 3 S at 2.11–2.20 Å; S–S contacts of 2.03–2.06 Å; Ti–Ti contacts of 3.00–3.01 Å.
Volume 19.62 Å³/atom. Energy +3.3 meV/atom.
By those neighbours, no two Ta share an anion; the Ti polyhedra share corners and edges with one another and form chains; no two Nb share an anion; no two V share an anion; no two P share an anion. All the bonds between cations and anions together form sheets.

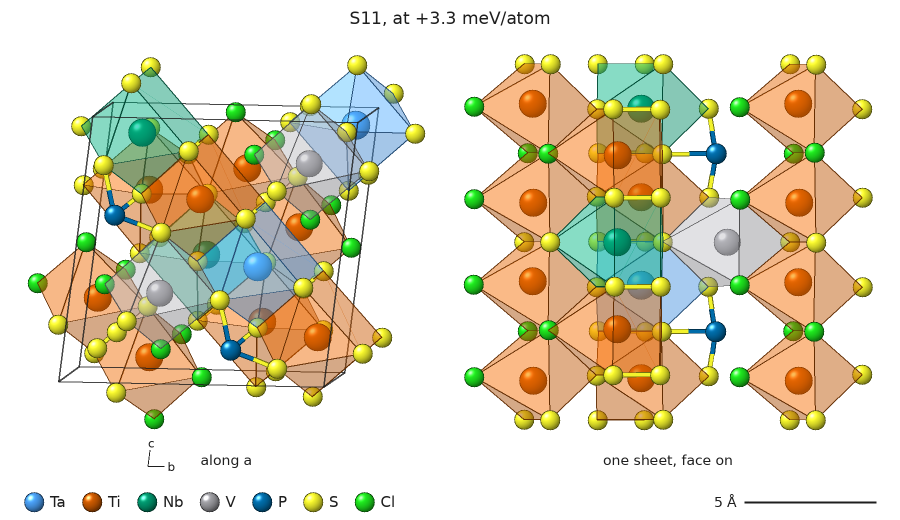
S11, at +3.3 meV/atom, seen along a (left) and as one sheet, face on (right), with its conventional cell outlined. Polyhedra are drawn round Ta, Ti, Nb and V.

S12, with 56 atoms in the cell that was calculated:
P1; a 10.192, b 11.155, c 11.161, α 74.8, β 69.4, γ 69.5
Ta 0.374 0.447 0.455
Ta 0.630 0.666 0.425
Ti 0.371 0.191 0.707
Ti 0.632 0.416 0.677
Ti 0.113 0.542 0.769
Ti 0.111 0.265 0.049
Ti 0.372 0.704 0.195
Ti 0.632 0.927 0.166
Ti 0.113 0.043 0.268
Ti 0.111 0.766 0.548
Nb 0.632 0.168 0.925
Nb 0.372 0.948 0.952
V 0.895 0.330 0.336
V 0.895 0.830 0.834
P 0.875 0.120 0.625
P 0.874 0.625 0.123
S 0.271 0.258 0.515
S 0.733 0.360 0.863
S 0.372 0.422 0.681
S 0.636 0.193 0.695
S 0.494 0.207 0.466
S 0.511 0.409 0.914
S 0.098 0.555 0.559
S 0.906 0.306 0.563
S 0.272 0.005 0.760
S 0.733 0.606 0.612
S 0.372 0.178 0.929
S 0.635 0.438 0.443
S 0.494 0.957 0.711
S 0.509 0.655 0.663
S 0.162 0.738 0.743
S 0.906 0.057 0.813
S 0.272 0.755 0.011
S 0.734 0.856 0.358
S 0.372 0.926 0.181
S 0.636 0.697 0.195
S 0.494 0.707 0.961
S 0.510 0.907 0.410
S 0.095 0.057 0.060
S 0.908 0.810 0.059
S 0.272 0.511 0.264
S 0.733 0.110 0.115
S 0.372 0.676 0.428
S 0.636 0.936 0.942
S 0.495 0.463 0.214
S 0.510 0.160 0.165
S 0.162 0.239 0.244
S 0.903 0.559 0.313
Cl 0.093 0.309 0.818
Cl 0.857 0.117 0.362
Cl 0.167 0.476 0.980
Cl 0.856 0.856 0.621
Cl 0.094 0.813 0.315
Cl 0.857 0.616 0.861
Cl 0.168 0.975 0.480
Cl 0.856 0.359 0.122
Ta has 8 S at 2.46–2.60 Å; Ti has 6 or 8 S/Cl at 2.33–2.66 Å; Nb has 8 S at 2.50–2.62 Å; V has 6 S/Cl at 2.47–2.53 Å; P has 3 S at 2.11–2.20 Å; S–S contacts of 2.03–2.06 Å; Ti–Ti contacts of 2.99–3.02 Å.
Volume 19.62 Å³/atom. Energy +3.3 meV/atom.
By those neighbours, the Ta polyhedra share edges with one another and form isolated groups; the Ti polyhedra share corners and edges with one another and form chains; the Nb polyhedra share edges with one another and form isolated groups; no two V share an anion; no two P share an anion. All the bonds between cations and anions together form sheets.

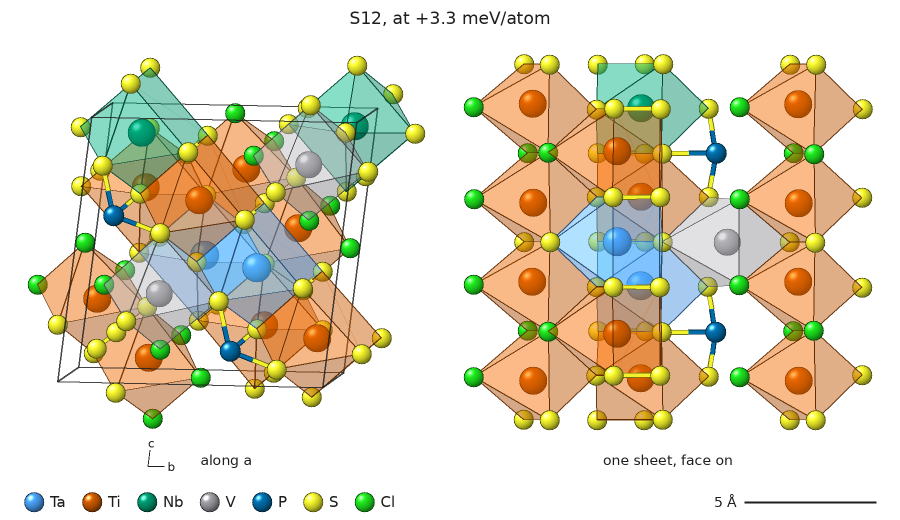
S12, at +3.3 meV/atom, seen along a (left) and as one sheet, face on (right), with its conventional cell outlined. Polyhedra are drawn round Ta, Ti, Nb and V.

S13, with 56 atoms in the cell that was calculated:
P1; a 9.492, b 10.742, c 12.188, α 108.3, β 97.8, γ 106.2
Ta 0.640 0.374 0.742
Ta 0.226 0.509 0.135
Ti 0.974 0.253 0.881
Ti 0.900 0.633 0.001
Ti 0.593 0.027 0.916
Ti 0.374 0.807 0.693
Ti 0.486 0.763 0.392
Ti 0.390 0.126 0.492
Ti 0.094 0.528 0.416
Ti 0.873 0.306 0.193
Nb 0.726 0.010 0.636
Nb 0.144 0.875 0.243
V 0.772 0.342 0.446
V 0.275 0.841 0.946
P 0.968 0.600 0.724
P 0.469 0.099 0.223
S 0.978 0.026 0.751
S 0.396 0.359 0.626
S 0.698 0.188 0.815
S 0.676 0.202 0.566
S 0.994 0.170 0.673
S 0.377 0.215 0.705
S 0.635 0.857 0.759
S 0.995 0.779 0.872
S 0.729 0.776 0.503
S 0.654 0.611 0.875
S 0.445 0.933 0.560
S 0.919 0.456 0.819
S 0.746 0.917 0.423
S 0.630 0.469 0.957
S 0.343 0.996 0.834
S 0.740 0.526 0.621
S 0.474 0.527 0.255
S 0.894 0.859 0.128
S 0.202 0.685 0.314
S 0.177 0.699 0.063
S 0.492 0.671 0.176
S 0.877 0.716 0.208
S 0.135 0.357 0.259
S 0.491 0.277 0.369
S 0.222 0.275 0.004
S 0.148 0.110 0.376
S 0.950 0.434 0.062
S 0.424 0.957 0.320
S 0.240 0.416 0.922
S 0.126 0.969 0.457
S 0.844 0.497 0.334
S 0.242 0.025 0.120
Cl 0.876 0.105 0.011
Cl 0.803 0.147 0.289
Cl 0.613 0.245 0.076
Cl 0.042 0.387 0.530
Cl 0.379 0.607 0.514
Cl 0.303 0.646 0.789
Cl 0.112 0.744 0.576
Cl 0.543 0.886 0.030
Ta has 8 S at 2.46–2.60 Å; Ti has 6 or 8 S/Cl at 2.33–2.67 Å; Nb has 8 S at 2.50–2.61 Å; V has 6 S/Cl at 2.47–2.53 Å; P has 3 S at 2.11–2.20 Å; S–S contacts of 2.03–2.06 Å; Ti–Ti contacts of 3.00–3.01 Å.
Volume 19.62 Å³/atom. Energy +3.5 meV/atom.
By those neighbours, no two Ta share an anion; the Ti polyhedra share corners and edges with one another and form chains; no two Nb share an anion; no two V share an anion; no two P share an anion. All the bonds between cations and anions together form sheets.

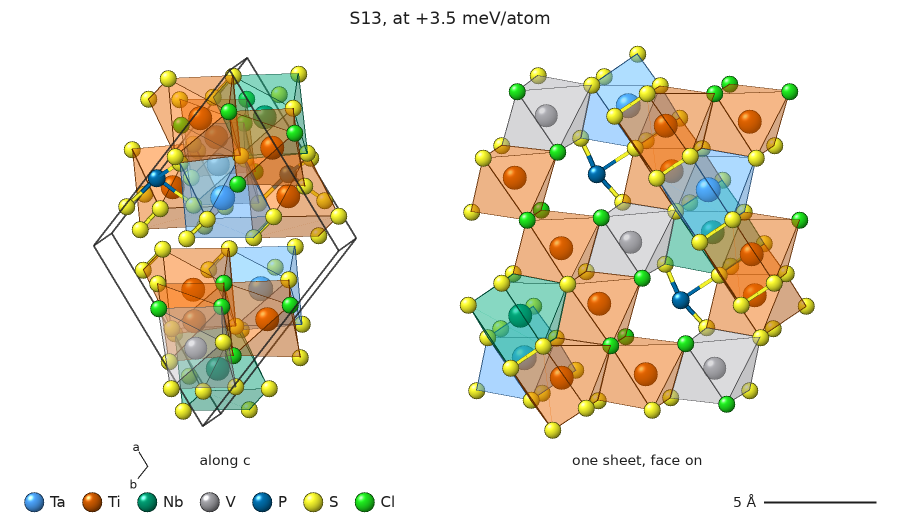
S13, at +3.5 meV/atom, seen along c (left) and as one sheet, face on (right), with its conventional cell outlined. Polyhedra are drawn round Ta, Ti, Nb and V.

S14, with 56 atoms in the cell that was calculated:
P1; a 9.490, b 10.744, c 12.187, α 108.3, β 97.8, γ 106.2
Ta 0.225 0.510 0.135
Ta 0.142 0.873 0.243
Ti 0.975 0.252 0.881
Ti 0.890 0.625 0.992
Ti 0.594 0.027 0.916
Ti 0.375 0.808 0.694
Ti 0.486 0.765 0.394
Ti 0.401 0.135 0.503
Ti 0.094 0.528 0.417
Ti 0.873 0.306 0.193
Nb 0.728 0.010 0.637
Nb 0.643 0.376 0.744
V 0.775 0.342 0.447
V 0.273 0.842 0.947
P 0.968 0.598 0.722
P 0.470 0.101 0.226
S 0.979 0.025 0.752
S 0.393 0.360 0.629
S 0.700 0.188 0.816
S 0.678 0.201 0.564
S 0.996 0.168 0.674
S 0.376 0.218 0.709
S 0.636 0.857 0.761
S 0.991 0.776 0.870
S 0.729 0.776 0.504
S 0.648 0.612 0.877
S 0.447 0.935 0.563
S 0.923 0.455 0.819
S 0.747 0.917 0.423
S 0.625 0.471 0.958
S 0.344 0.997 0.835
S 0.741 0.526 0.620
S 0.473 0.529 0.256
S 0.898 0.858 0.126
S 0.202 0.686 0.314
S 0.176 0.702 0.066
S 0.491 0.673 0.177
S 0.879 0.714 0.206
S 0.136 0.358 0.259
S 0.495 0.281 0.373
S 0.224 0.276 0.005
S 0.154 0.110 0.375
S 0.948 0.432 0.061
S 0.421 0.958 0.322
S 0.240 0.417 0.923
S 0.132 0.968 0.457
S 0.844 0.497 0.334
S 0.242 0.026 0.122
Cl 0.876 0.105 0.012
Cl 0.804 0.147 0.290
Cl 0.613 0.245 0.077
Cl 0.044 0.386 0.530
Cl 0.379 0.608 0.514
Cl 0.302 0.647 0.790
Cl 0.113 0.744 0.576
Cl 0.542 0.888 0.032
Ta has 8 S at 2.47–2.60 Å; Ti has 6 or 8 S/Cl at 2.33–2.67 Å; Nb has 8 S at 2.49–2.62 Å; V has 6 S/Cl at 2.46–2.53 Å; P has 3 S at 2.11–2.20 Å; S–S contacts of 2.03–2.05 Å; Ti–Ti contacts of 2.99–3.02 Å.
Volume 19.62 Å³/atom. Energy +3.5 meV/atom.
By those neighbours, the Ta polyhedra share edges with one another and form isolated groups; the Ti polyhedra share corners and edges with one another and form chains; the Nb polyhedra share edges with one another and form isolated groups; no two V share an anion; no two P share an anion. All the bonds between cations and anions together form sheets.

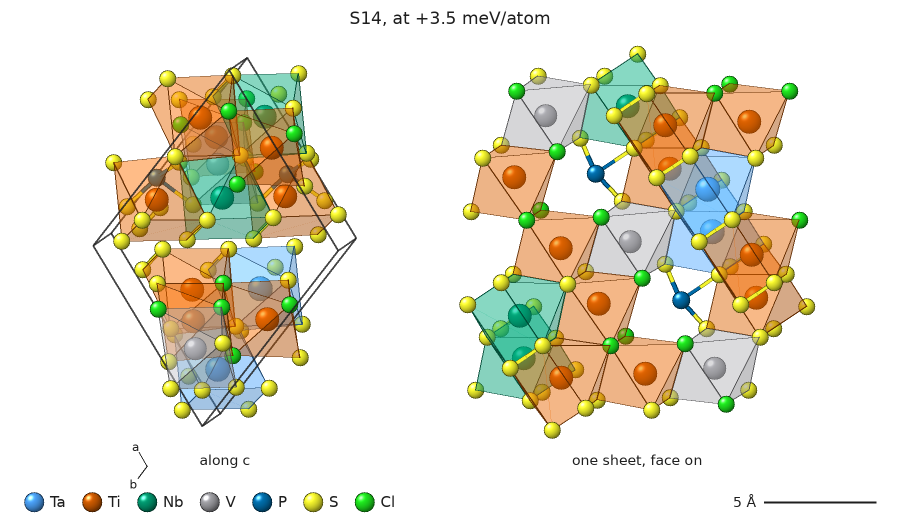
S14, at +3.5 meV/atom, seen along c (left) and as one sheet, face on (right), with its conventional cell outlined. Polyhedra are drawn round Ta, Ti, Nb and V.

S15, with 28 atoms in the cell that was calculated:
P1; a 6.785, b 8.851, c 10.123, α 64.5, β 90.0, γ 90.0
Ta 0.759 0.724 0.370
Ti 0.503 0.270 0.629
Ti 0.250 0.726 0.369
Ti 0.226 0.424 0.887
Ti 0.783 0.425 0.889
Nb 0.006 0.274 0.628
V 0.005 0.560 0.106
P 0.501 0.622 0.126
S 0.257 0.040 0.729
S 0.504 0.952 0.267
S 0.258 0.478 0.629
S 0.501 0.527 0.365
S 0.257 0.165 0.507
S 0.504 0.830 0.491
S 0.004 0.212 0.905
S 0.254 0.778 0.094
S 0.753 0.042 0.728
S 0.005 0.955 0.268
S 0.751 0.478 0.629
S 0.005 0.516 0.365
S 0.753 0.167 0.506
S 0.005 0.831 0.492
S 0.005 0.644 0.839
S 0.754 0.777 0.097
Cl 0.505 0.221 0.907
Cl 0.245 0.336 0.144
Cl 0.505 0.624 0.834
Cl 0.764 0.336 0.145
Ta has 8 S at 2.48–2.60 Å; Ti has 6 or 8 S/Cl at 2.33–2.66 Å; Nb has 8 S at 2.49–2.61 Å; V has 6 S/Cl at 2.47–2.53 Å; P has 3 S at 2.11–2.20 Å; S–S contacts of 2.03–2.05 Å; Ti–Ti contacts of 3.00 Å.
Volume 19.60 Å³/atom. Energy +4.4 meV/atom.
By those neighbours, no two Ta share an anion; the Ti polyhedra share corners and edges with one another and form chains; no two Nb share an anion; no two V share an anion; no two P share an anion. All the bonds between cations and anions together form sheets.

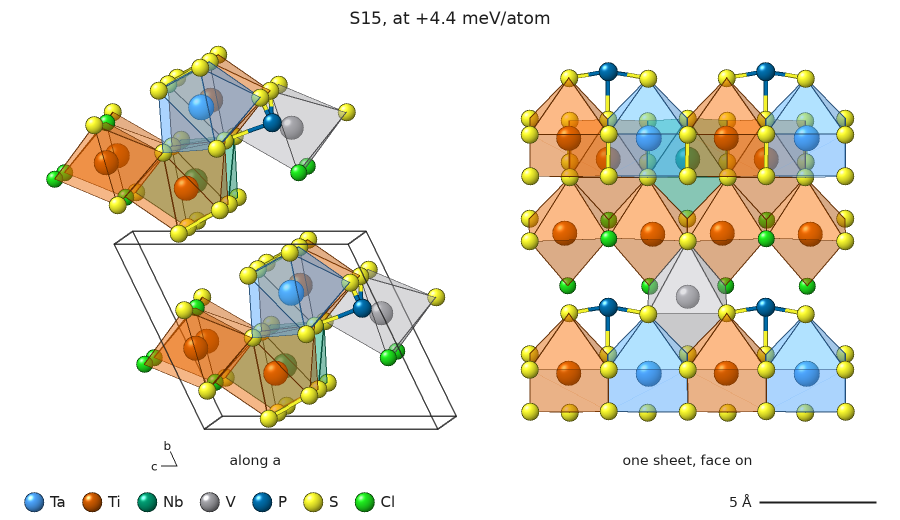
S15, at +4.4 meV/atom, seen along a (left) and as one sheet, face on (right), with its conventional cell outlined. Polyhedra are drawn round Ta, Ti, Nb and V.

S16, with 56 atoms in the cell that was calculated:
P1; a 6.785, b 10.186, c 16.067, α 98.5, β 90.0, γ 90.0
Ta 0.759 0.324 0.954
Ta 0.006 0.177 0.550
Ti 0.503 0.680 0.051
Ti 0.250 0.322 0.953
Ti 0.226 0.732 0.845
Ti 0.783 0.732 0.843
Ti 0.504 0.180 0.551
Ti 0.249 0.821 0.453
Ti 0.226 0.232 0.344
Ti 0.783 0.233 0.343
Nb 0.006 0.677 0.050
Nb 0.759 0.823 0.454
V 0.005 0.273 0.168
V 0.005 0.774 0.668
P 0.502 0.252 0.127
P 0.502 0.753 0.627
S 0.257 0.845 0.116
S 0.504 0.158 0.892
S 0.258 0.576 0.947
S 0.501 0.419 0.055
S 0.257 0.671 0.165
S 0.504 0.330 0.840
S 0.004 0.847 0.943
S 0.254 0.159 0.065
S 0.753 0.844 0.116
S 0.005 0.157 0.890
S 0.751 0.576 0.947
S 0.006 0.425 0.060
S 0.752 0.670 0.164
S 0.006 0.331 0.840
S 0.005 0.598 0.759
S 0.755 0.161 0.064
S 0.256 0.345 0.615
S 0.503 0.658 0.391
S 0.256 0.076 0.447
S 0.500 0.920 0.555
S 0.256 0.171 0.664
S 0.503 0.829 0.340
S 0.004 0.346 0.443
S 0.254 0.659 0.565
S 0.754 0.344 0.615
S 0.006 0.656 0.389
S 0.753 0.077 0.448
S 0.007 0.926 0.561
S 0.754 0.169 0.664
S 0.007 0.829 0.339
S 0.005 0.098 0.259
S 0.755 0.660 0.565
Cl 0.505 0.843 0.937
Cl 0.246 0.405 0.261
Cl 0.505 0.606 0.772
Cl 0.765 0.405 0.260
Cl 0.505 0.343 0.437
Cl 0.245 0.905 0.762
Cl 0.505 0.105 0.272
Cl 0.764 0.905 0.761
Ta has 8 S at 2.48–2.60 Å; Ti has 6 or 8 S/Cl at 2.33–2.67 Å; Nb has 8 S at 2.49–2.61 Å; V has 6 S/Cl at 2.47–2.53 Å; P has 3 S at 2.11–2.20 Å; S–S contacts of 2.03–2.06 Å; Ti–Ti contacts of 3.00–3.01 Å.
Volume 19.61 Å³/atom. Energy +4.5 meV/atom.
By those neighbours, no two Ta share an anion; the Ti polyhedra share corners and edges with one another and form chains; no two Nb share an anion; no two V share an anion; no two P share an anion. All the bonds between cations and anions together form sheets.

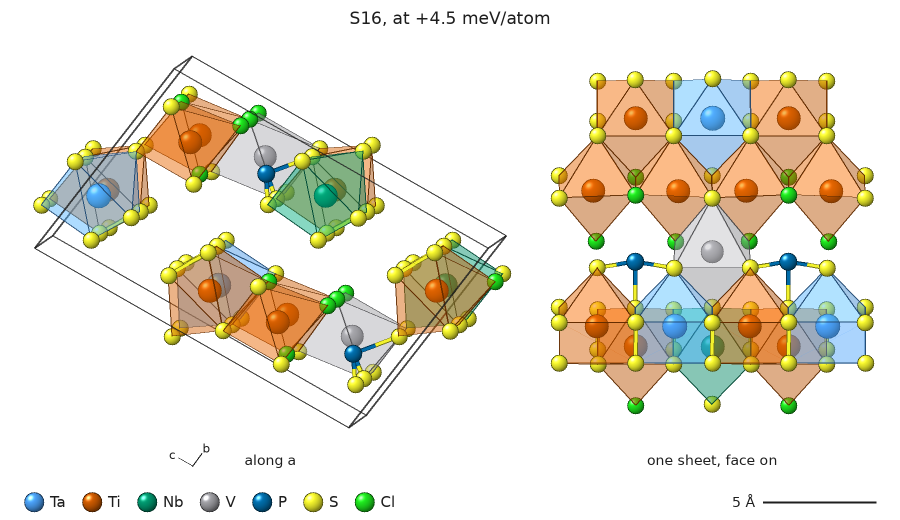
S16, at +4.5 meV/atom, seen along a (left) and as one sheet, face on (right), with its conventional cell outlined. Polyhedra are drawn round Ta, Ti, Nb and V.

S42, with 56 atoms in the cell that was calculated:
P1; a 6.778, b 10.468, c 15.797, α 81.8, β 90.0, γ 90.0
Ta 0.245 0.171 0.459
Ta 0.239 0.671 0.950
Ti 0.494 0.840 0.551
Ti 0.743 0.173 0.457
Ti 0.771 0.777 0.341
Ti 0.216 0.775 0.339
Ti 0.495 0.324 0.051
Ti 0.748 0.672 0.949
Ti 0.771 0.266 0.841
Ti 0.217 0.266 0.840
Nb 0.992 0.835 0.552
Nb 0.992 0.328 0.049
V 0.993 0.228 0.674
V 0.993 0.726 0.165
P 0.991 0.438 0.583
P 0.496 0.745 0.124
S 0.737 0.675 0.617
S 0.494 0.336 0.398
S 0.742 0.931 0.445
S 0.494 0.082 0.563
S 0.739 0.844 0.667
S 0.494 0.172 0.341
S 0.994 0.672 0.441
S 0.745 0.324 0.574
S 0.249 0.676 0.617
S 0.993 0.333 0.395
S 0.244 0.930 0.445
S 0.991 0.077 0.564
S 0.246 0.845 0.667
S 0.993 0.166 0.342
S 0.993 0.904 0.253
S 0.243 0.324 0.574
S 0.742 0.165 0.117
S 0.494 0.830 0.884
S 0.740 0.424 0.944
S 0.497 0.580 0.053
S 0.742 0.335 0.166
S 0.494 0.660 0.835
S 0.995 0.158 0.942
S 0.744 0.835 0.061
S 0.245 0.167 0.116
S 0.993 0.833 0.885
S 0.248 0.424 0.944
S 0.993 0.574 0.058
S 0.245 0.336 0.165
S 0.992 0.664 0.833
S 0.994 0.404 0.763
S 0.244 0.833 0.060
Cl 0.493 0.670 0.435
Cl 0.748 0.097 0.759
Cl 0.493 0.901 0.267
Cl 0.239 0.097 0.758
Cl 0.493 0.162 0.937
Cl 0.754 0.601 0.262
Cl 0.494 0.382 0.763
Cl 0.232 0.600 0.261
Ta has 8 S at 2.45–2.60 Å; Ti has 6 or 8 S/Cl at 2.31–2.73 Å; Nb has 8 S at 2.49–2.61 Å; V has 6 S/Cl at 2.42–2.53 Å; P has 2 or 3 S at 2.07–2.20 Å; V–P contacts of 2.46 Å; S–S contacts of 2.04–2.06 Å; Ti–Ti contacts of 3.02 Å.
Volume 19.81 Å³/atom. Energy +7.2 meV/atom.
By those neighbours, no two Ta share an anion; the Ti polyhedra share corners and edges with one another and form chains; no two Nb share an anion; no two V share an anion; no two P share an anion. All the bonds between cations and anions together form sheets.

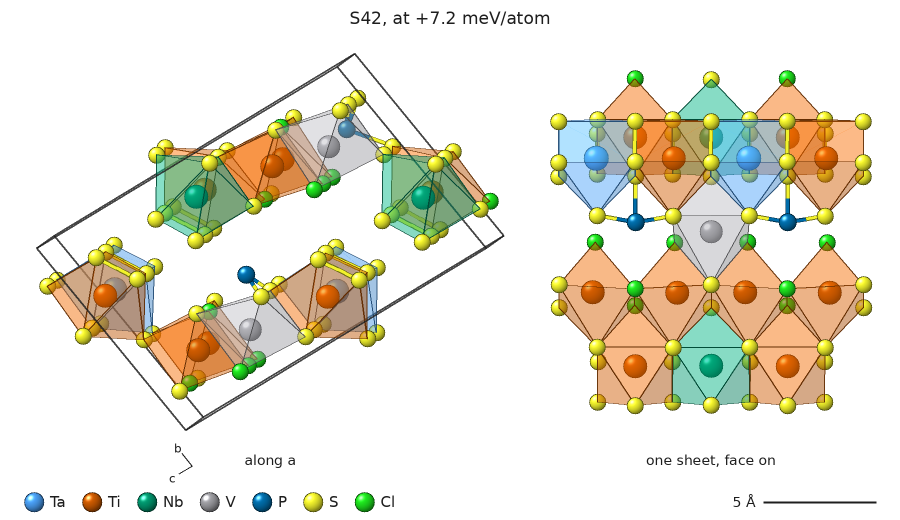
S42, at +7.2 meV/atom, seen along a (left) and as one sheet, face on (right), with its conventional cell outlined. Polyhedra are drawn round Ta, Ti, Nb and V.

S75, with 56 atoms in the cell that was calculated:
P1; a 10.181, b 11.163, c 11.169, α 74.7, β 69.8, γ 69.7
Ta 0.370 0.950 0.953
Ta 0.630 0.667 0.427
Ti 0.365 0.205 0.694
Ti 0.633 0.420 0.676
Ti 0.114 0.499 0.776
Ti 0.108 0.271 0.038
Ti 0.371 0.694 0.204
Ti 0.628 0.930 0.168
Ti 0.111 0.047 0.263
Ti 0.112 0.770 0.533
Nb 0.371 0.450 0.450
Nb 0.628 0.172 0.924
V 0.893 0.333 0.336
V 0.885 0.838 0.840
P 0.873 0.126 0.626
P 0.873 0.629 0.125
S 0.270 0.258 0.506
S 0.731 0.363 0.864
S 0.085 0.302 0.811
S 0.634 0.197 0.693
S 0.492 0.209 0.462
S 0.509 0.413 0.912
S 0.095 0.556 0.559
S 0.906 0.311 0.563
S 0.269 0.012 0.761
S 0.732 0.610 0.614
S 0.368 0.179 0.925
S 0.634 0.440 0.443
S 0.492 0.965 0.714
S 0.509 0.658 0.663
S 0.371 0.426 0.680
S 0.900 0.064 0.815
S 0.270 0.759 0.012
S 0.732 0.859 0.359
S 0.368 0.927 0.179
S 0.635 0.698 0.197
S 0.493 0.712 0.965
S 0.509 0.908 0.410
S 0.094 0.058 0.057
S 0.903 0.815 0.064
S 0.273 0.508 0.257
S 0.727 0.114 0.116
S 0.373 0.679 0.427
S 0.629 0.940 0.945
S 0.494 0.460 0.210
S 0.505 0.163 0.163
S 0.159 0.241 0.238
S 0.903 0.561 0.315
Cl 0.866 0.616 0.860
Cl 0.857 0.118 0.361
Cl 0.167 0.479 0.976
Cl 0.855 0.860 0.624
Cl 0.091 0.811 0.311
Cl 0.150 0.736 0.744
Cl 0.167 0.976 0.477
Cl 0.854 0.363 0.122
Ta has 8 S at 2.46–2.61 Å; Ti has 5 to 8 S/Cl at 2.23–2.71 Å (uncounted ones from 2.72); Nb has 8 S at 2.50–2.62 Å; V has 6 S/Cl at 2.44–2.53 Å; P has 3 S at 2.11–2.20 Å; S–S contacts of 2.03–2.05 Å.
Volume 19.68 Å³/atom. Energy +8.9 meV/atom.
By those neighbours, no two Ta share an anion; the Ti polyhedra share corners and edges with one another and form chains; no two Nb share an anion; no two V share an anion; no two P share an anion. All the bonds between cations and anions together form sheets.

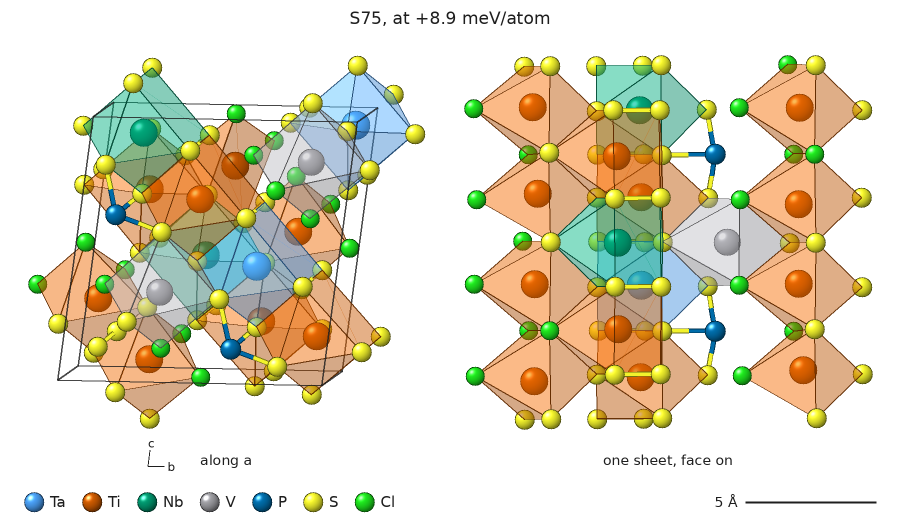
S75, at +8.9 meV/atom, seen along a (left) and as one sheet, face on (right), with its conventional cell outlined. Polyhedra are drawn round Ta, Ti, Nb and V.

S78, with 56 atoms in the cell that was calculated:
P1; a 6.775, b 8.871, c 18.293, α 89.9, β 90.0, γ 90.0
Ta 0.994 0.595 0.684
Ta 0.242 0.917 0.813
Ti 0.498 0.591 0.684
Ti 0.750 0.919 0.813
Ti 0.774 0.873 0.553
Ti 0.218 0.874 0.552
Ti 0.497 0.081 0.181
Ti 0.751 0.411 0.315
Ti 0.730 0.338 0.055
Ti 0.260 0.347 0.054
Nb 0.995 0.086 0.183
Nb 0.242 0.408 0.314
V 0.995 0.626 0.943
V 0.996 0.115 0.445
P 0.499 0.696 0.936
P 0.499 0.187 0.435
S 0.745 0.411 0.634
S 0.496 0.096 0.863
S 0.744 0.798 0.683
S 0.499 0.717 0.816
S 0.745 0.427 0.745
S 0.496 0.082 0.752
S 0.997 0.668 0.547
S 0.747 0.836 0.951
S 0.247 0.413 0.634
S 0.995 0.097 0.864
S 0.248 0.798 0.683
S 0.995 0.708 0.814
S 0.247 0.429 0.746
S 0.995 0.084 0.752
S 0.996 0.068 0.578
S 0.246 0.837 0.949
S 0.746 0.901 0.133
S 0.498 0.586 0.366
S 0.494 0.152 0.041
S 0.501 0.209 0.316
S 0.743 0.918 0.244
S 0.498 0.577 0.255
S 0.996 0.162 0.046
S 0.748 0.326 0.451
S 0.247 0.902 0.133
S 0.994 0.591 0.364
S 0.249 0.290 0.184
S 0.994 0.198 0.315
S 0.249 0.920 0.244
S 0.994 0.576 0.253
S 0.743 0.291 0.184
S 0.245 0.326 0.450
Cl 0.495 0.678 0.545
Cl 0.996 0.549 0.074
Cl 0.496 0.044 0.581
Cl 0.237 0.415 0.929
Cl 0.755 0.414 0.930
Cl 0.755 0.909 0.426
Cl 0.499 0.540 0.083
Cl 0.237 0.910 0.425
Ta has 8 S at 2.48–2.60 Å; Ti has 6 or 8 S/Cl at 2.31–2.72 Å; Nb has 8 S at 2.49–2.61 Å; V has 6 S/Cl at 2.45–2.53 Å; P has 3 S at 2.10–2.20 Å; S–S contacts of 2.03–2.06 Å; Ti–Ti contacts of 3.01 Å.
Volume 19.64 Å³/atom. Energy +9.2 meV/atom.
By those neighbours, the Ta polyhedra share edges with one another and form isolated groups; the Ti polyhedra share corners and edges with one another and form chains; the Nb polyhedra share edges with one another and form isolated groups; no two V share an anion; no two P share an anion. All the bonds between cations and anions together form sheets.

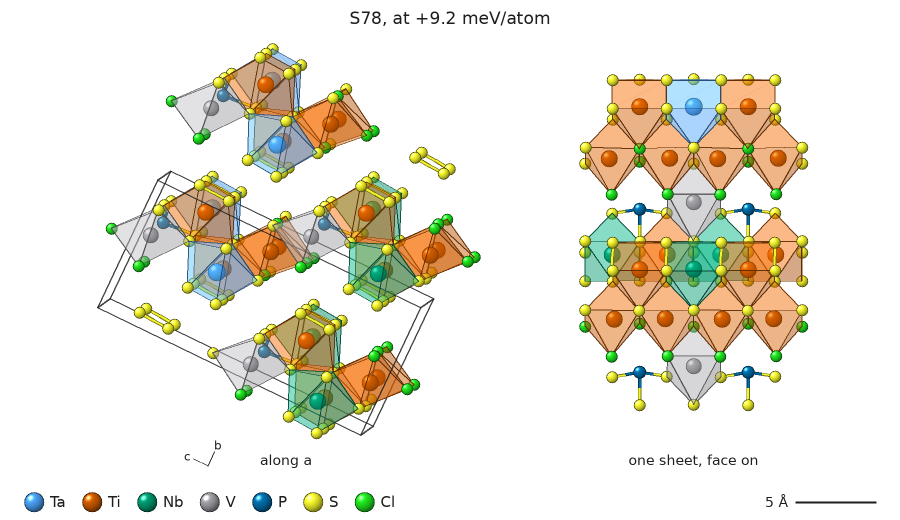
S78, at +9.2 meV/atom, seen along a (left) and as one sheet, face on (right), with its conventional cell outlined. Polyhedra are drawn round Ta, Ti, Nb and V.

The lowest state's formation energy from the elements is -1.103 eV per atom. It lies at +42.3 meV/atom against the lowest mixture of the competing phases that were tried.
